# The electronic properties of each polymorph of Mg2SbP3O12

The nominal charges in Mg2SbP3O12 are Mg +2, Sb +5, P +5 and O -2. A search with a learned interatomic potential found its low states, of which a few were chosen to stand for the rest. The states were relaxed in DFT (VASP 6.6.1, r²SCAN+rVV10, PAW, a cutoff of 600 eV, no spin-orbit coupling and no U), keeping their symmetry. They were picked by the potential's energies, as the lowest states of the close polymorphs and of some unlike ones, with samples of the orderings, so some low states are left out. The relaxations used a coarser k-mesh than the final energies and bands. A structure is given by its space group, its conventional cell in Å and degrees, and one atom of each site, with its Wyckoff position and fractional coordinates. Wave vectors and meshes refer to the primitive cell that was calculated, which isn't always the one printed. An atom's neighbours are those within 1.2 times the distance of its nearest, with each distance scaled by the two atoms' covalent radii, and any within the sum of those radii.

The states, with their space group (at a looser tolerance than in the listed structures), their energy in meV per atom above the lowest in DFT and in the learned potential, their volume in Å³/atom, and their r²SCAN+rVV10 gap in eV:
F1-1 (one ordering of polymorph F1), P-1: 0.0, 0.0, 10.97, 3.07 (6.32 in the hybrid)
F2-1 (one ordering of polymorph F1), P-1: 0.0, 0.0, 10.97, 3.07 (6.32 in the hybrid)
S3 (an ordered state), C2/c: +9.9, +0.5, 12.16, 4.01 (7.36 in the hybrid)
S2 (an ordered state), P1: +14.4, +0.2, 13.42, 3.89 (7.16 in the hybrid)
S4 (an ordered state), P1: +17.0, +2.2, 13.61, 3.82 (7.08 in the hybrid)
S13 (an ordered state), P21: +20.9, +6.7, 13.54, 4.00 (7.28 in the hybrid)
S10 (an ordered state), P1: +21.0, +5.5, 13.63, 3.94 (7.21 in the hybrid)
S7 (an ordered state), P21: +22.2, +5.0, 13.79, 3.61 (6.88 in the hybrid)
S11 (an ordered state), P1: +22.6, +5.6, 13.99, 3.46 (6.71 in the hybrid)
S57 (an ordered state), R32: +22.7, +12.9, 12.18, 3.70 (7.03 in the hybrid)
S15 (an ordered state), P1: +25.1, +7.5, 13.99, 3.50 (6.76 in the hybrid)
S295 (an ordered state), P-1: +29.6, +33.7, 10.72, 3.02 (6.26 in the hybrid)
F1-SQS (a special quasirandom structure of polymorph F1), C2: +30.9, +35.5, 10.86, 2.08 (5.26 in the hybrid)
The hybrid's share of exact exchange is 1/ε∞. For S2, S3, S57, S295, F2-1, S4, S15, S11, S7, S10 and S13 it was taken from another low structure's ε∞. Any other ordering takes its framework's.

The polymorphs in DFT, with the static energy of the lowest state calculated for each, in meV per atom above the lowest of all and then against the competing mixture:
F1: 0.0, +36.6
S3: +9.9, +46.5
S2: +14.4, +51.0
S4: +17.0, +53.6
S13: +20.9, +57.6
S10: +21.0, +57.7
S7: +22.2, +58.9
S11: +22.6, +59.2
S57: +22.7, +59.4
S15: +25.1, +61.7
S295: +29.6, +66.2
In static DFT Mg2SbP3O12 lies 36.6 meV/atom above Mg2P2O7 and SbPO5, which are DFT's lowest mixture of the solids that the potential put in a mixture at any temperature. With the potential's free energies shifted by DFT, the lowest polymorph with DFT and its free energy above the products in meV per atom are F1 at +36.4 at 100 K, F1 at +37.2 at 300 K, F1 at +38.4 at 450 K, F1 at +39.5 at 600 K and F1 at +41.7 at 900 K. On that basis, at 100, 300, 450, 600 and 900 K Mg2SbP3O12 is unstable, and would split into Mg2P2O7 and SbPO5.

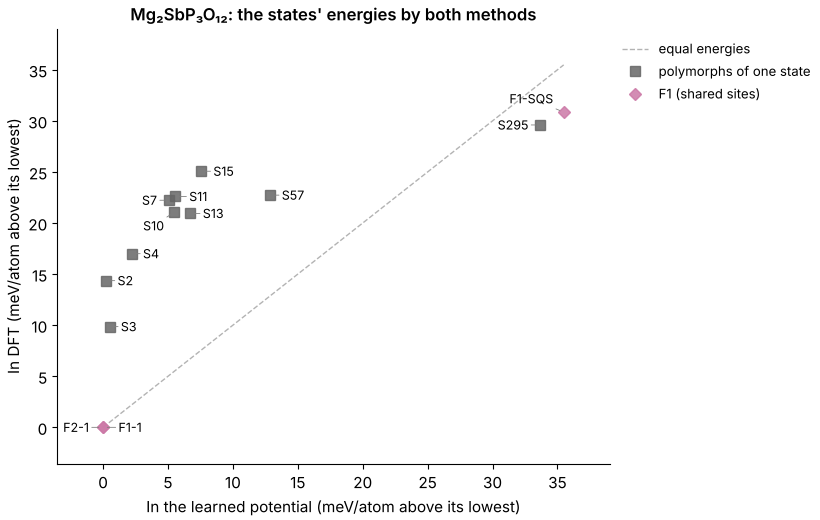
The static energies of the 13 states relaxed in r²SCAN+rVV10 against the learned potential's, by polymorph. Both put F1-1 lowest. After a common shift the two differ by 8.1 meV/atom, as a root mean square.

## Each polymorph's properties

The polymorphs' properties are for static structures, with no thermal expansion and no shift of the gap by vibrations.

Polymorph F1 at 100 K, from its state F1-1 alone, its lowest in free energy:
volume: 10.97 Å³/atom
r²SCAN+rVV10 gap: 3.074 eV
r²SCAN+rVV10 direct gap: 3.149 eV
gap in the hybrid: 6.319 eV
mean inverse hole mass: 0.48 per electron mass
mean inverse electron mass: 1.14 per electron mass
framework's ε∞: 2.91

Polymorph F1 at 200 K, from its state F1-1 alone, its lowest in free energy:
volume: 10.97 Å³/atom
r²SCAN+rVV10 gap: 3.074 eV
r²SCAN+rVV10 direct gap: 3.149 eV
gap in the hybrid: 6.319 eV
mean inverse hole mass: 0.48 per electron mass
mean inverse electron mass: 1.14 per electron mass
framework's ε∞: 2.91

Polymorph F1 at 300 K, from its state F2-1 alone, its lowest in free energy:
volume: 10.97 Å³/atom
r²SCAN+rVV10 gap: 3.075 eV
r²SCAN+rVV10 direct gap: 3.150 eV
gap in the hybrid: 6.320 eV
mean inverse hole mass: 0.47 per electron mass
mean inverse electron mass: 1.15 per electron mass

Polymorph F1 at 450 K, from its state F2-1 alone, its lowest in free energy:
volume: 10.97 Å³/atom
r²SCAN+rVV10 gap: 3.075 eV
r²SCAN+rVV10 direct gap: 3.150 eV
gap in the hybrid: 6.320 eV
mean inverse hole mass: 0.47 per electron mass
mean inverse electron mass: 1.15 per electron mass

Polymorph F1 at 600 K, from its state F2-1 alone, its lowest in free energy:
volume: 10.97 Å³/atom
r²SCAN+rVV10 gap: 3.075 eV
r²SCAN+rVV10 direct gap: 3.150 eV
gap in the hybrid: 6.320 eV
mean inverse hole mass: 0.47 per electron mass
mean inverse electron mass: 1.15 per electron mass

Polymorph F1 at 750 K, from its state F2-1 alone, its lowest in free energy:
volume: 10.97 Å³/atom
r²SCAN+rVV10 gap: 3.075 eV
r²SCAN+rVV10 direct gap: 3.150 eV
gap in the hybrid: 6.320 eV
mean inverse hole mass: 0.47 per electron mass
mean inverse electron mass: 1.15 per electron mass

Polymorph F1 at 900 K, from its state F2-1 alone, its lowest in free energy:
volume: 10.97 Å³/atom
r²SCAN+rVV10 gap: 3.075 eV
r²SCAN+rVV10 direct gap: 3.150 eV
gap in the hybrid: 6.320 eV
mean inverse hole mass: 0.47 per electron mass
mean inverse electron mass: 1.15 per electron mass

Polymorph F1 at 1050 K, from its state F2-1 alone, its lowest in free energy:
volume: 10.97 Å³/atom
r²SCAN+rVV10 gap: 3.075 eV
r²SCAN+rVV10 direct gap: 3.150 eV
gap in the hybrid: 6.320 eV
mean inverse hole mass: 0.47 per electron mass
mean inverse electron mass: 1.15 per electron mass

Polymorph F1 at 1200 K, from its state F2-1 alone, its lowest in free energy:
volume: 10.97 Å³/atom
r²SCAN+rVV10 gap: 3.075 eV
r²SCAN+rVV10 direct gap: 3.150 eV
gap in the hybrid: 6.320 eV
mean inverse hole mass: 0.47 per electron mass
mean inverse electron mass: 1.15 per electron mass

Polymorph F1 at 1500 K, from its state F2-1 alone, its lowest in free energy:
volume: 10.97 Å³/atom
r²SCAN+rVV10 gap: 3.075 eV
r²SCAN+rVV10 direct gap: 3.150 eV
gap in the hybrid: 6.320 eV
mean inverse hole mass: 0.47 per electron mass
mean inverse electron mass: 1.15 per electron mass

Polymorph F1 at 1800 K, from its state F2-1 alone, its lowest in free energy:
volume: 10.97 Å³/atom
r²SCAN+rVV10 gap: 3.075 eV
r²SCAN+rVV10 direct gap: 3.150 eV
gap in the hybrid: 6.320 eV
mean inverse hole mass: 0.47 per electron mass
mean inverse electron mass: 1.15 per electron mass

Polymorph S3, which is taken as one ordered structure:
volume: 12.16 Å³/atom
r²SCAN+rVV10 gap: 4.009 eV
r²SCAN+rVV10 direct gap: 4.033 eV
gap in the hybrid: 7.356 eV
mean inverse hole mass: 0.08 per electron mass
mean inverse electron mass: 1.22 per electron mass

Polymorph S2, which is taken as one ordered structure:
volume: 13.42 Å³/atom
r²SCAN+rVV10 gap: 3.893 eV
r²SCAN+rVV10 direct gap: 3.893 eV
gap in the hybrid: 7.156 eV
mean inverse hole mass: 0.19 per electron mass
mean inverse electron mass: 0.79 per electron mass

Polymorph S4, which is taken as one ordered structure:
volume: 13.61 Å³/atom
r²SCAN+rVV10 gap: 3.824 eV
r²SCAN+rVV10 direct gap: 3.824 eV
gap in the hybrid: 7.080 eV
mean inverse hole mass: 0.20 per electron mass
mean inverse electron mass: 0.68 per electron mass

Polymorph S13, which is taken as one ordered structure:
volume: 13.54 Å³/atom
r²SCAN+rVV10 gap: 4.004 eV
r²SCAN+rVV10 direct gap: 4.011 eV
gap in the hybrid: 7.278 eV
mean inverse hole mass: 0.18 per electron mass
mean inverse electron mass: 0.83 per electron mass

Polymorph S10, which is taken as one ordered structure:
volume: 13.63 Å³/atom
r²SCAN+rVV10 gap: 3.940 eV
r²SCAN+rVV10 direct gap: 3.940 eV
gap in the hybrid: 7.205 eV
mean inverse hole mass: 0.20 per electron mass
mean inverse electron mass: 0.76 per electron mass

Polymorph S7, which is taken as one ordered structure:
volume: 13.79 Å³/atom
r²SCAN+rVV10 gap: 3.607 eV
r²SCAN+rVV10 direct gap: 3.627 eV
gap in the hybrid: 6.876 eV
mean inverse hole mass: 0.17 per electron mass
mean inverse electron mass: 0.81 per electron mass

Polymorph S11, which is taken as one ordered structure:
volume: 13.99 Å³/atom
r²SCAN+rVV10 gap: 3.459 eV
r²SCAN+rVV10 direct gap: 3.459 eV
gap in the hybrid: 6.714 eV
mean inverse hole mass: 0.21 per electron mass
mean inverse electron mass: 0.72 per electron mass

Polymorph S57, which is taken as one ordered structure:
volume: 12.18 Å³/atom
r²SCAN+rVV10 gap: 3.704 eV
r²SCAN+rVV10 direct gap: 3.715 eV
gap in the hybrid: 7.030 eV
mean inverse hole mass: 0.42 per electron mass
mean inverse electron mass: 1.11 per electron mass

Polymorph S15, which is taken as one ordered structure:
volume: 13.99 Å³/atom
r²SCAN+rVV10 gap: 3.504 eV
r²SCAN+rVV10 direct gap: 3.523 eV
gap in the hybrid: 6.759 eV
mean inverse hole mass: 0.20 per electron mass
mean inverse electron mass: 0.74 per electron mass

Polymorph S295, which is taken as one ordered structure:
volume: 10.72 Å³/atom
r²SCAN+rVV10 gap: 3.018 eV
r²SCAN+rVV10 direct gap: 3.074 eV
gap in the hybrid: 6.258 eV
mean inverse hole mass: 0.17 per electron mass
mean inverse electron mass: 0.98 per electron mass

The mean density of states of polymorph F1 at 300 K, per eV and atom, every 0.2 eV from -8 eV, with each ordering's valence top or Fermi level at 0:
0.07 0.11 0.10 0.08 0.18 0.24 0.19 0.22 0.33 0.35 0.36 0.44 0.48 0.57 0.51 0.53 0.41 0.29 0.33 0.41 0.46 0.46 0.59 0.65 0.62 0.58 0.64 0.70 0.77 0.75 0.56 0.31 0.52 0.52 0.69 0.80 0.81 0.73 0.35 0.28 0.11 0.00 0.00 0.00 0.00 0.00 0.00 0.00 0.00 0.00 0.00 0.00 0.00 0.00 0.00 0.00 0.04 0.16 0.09 0.21 0.05 0.00 0.00 0.00 0.00 0.00 0.00 0.00 0.00 0.00 0.00 0.00 0.00 0.00 0.00 0.08 0.18 0.21 0.17 0.19 0.19 0.27 0.29 0.19 0.15 0.18 0.25 0.31 0.35 0.46 0.49 0.57 0.57 0.53 0.56 0.52 0.50 0.48 0.35 0.37 0.39 0.39 0.40 0.34 0.20 0.23

The mean density of states of polymorph F1 at 900 K, per eV and atom, every 0.2 eV from -8 eV, with each ordering's valence top or Fermi level at 0:
0.07 0.11 0.10 0.08 0.18 0.24 0.19 0.22 0.33 0.35 0.36 0.44 0.48 0.57 0.51 0.53 0.41 0.29 0.33 0.41 0.46 0.46 0.59 0.65 0.62 0.58 0.64 0.70 0.77 0.75 0.56 0.31 0.52 0.52 0.69 0.80 0.81 0.73 0.35 0.28 0.11 0.00 0.00 0.00 0.00 0.00 0.00 0.00 0.00 0.00 0.00 0.00 0.00 0.00 0.00 0.00 0.04 0.16 0.09 0.21 0.05 0.00 0.00 0.00 0.00 0.00 0.00 0.00 0.00 0.00 0.00 0.00 0.00 0.00 0.00 0.08 0.18 0.21 0.17 0.19 0.19 0.27 0.29 0.19 0.15 0.18 0.25 0.31 0.35 0.46 0.49 0.57 0.57 0.53 0.56 0.52 0.50 0.48 0.35 0.37 0.39 0.39 0.40 0.34 0.20 0.23

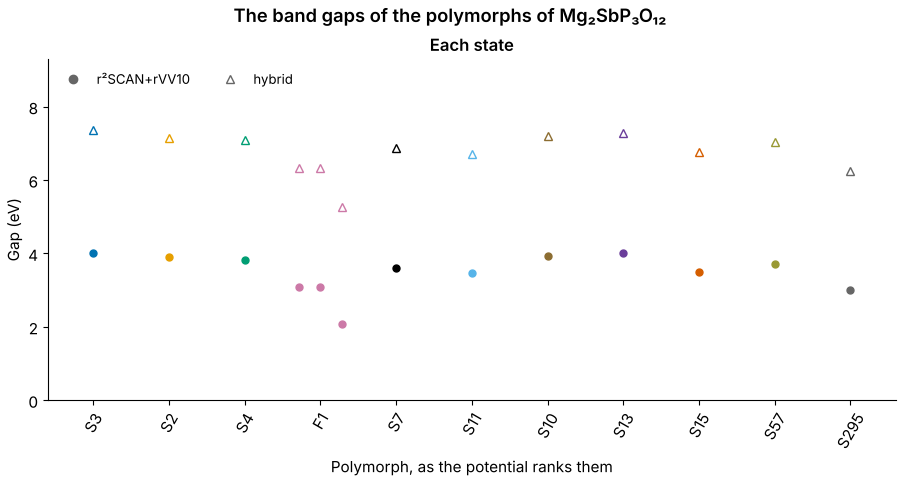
The gaps of each polymorph's states that have DFT, with the hybrid's as triangles; in r²SCAN+rVV10 S3 has 4.01 eV.

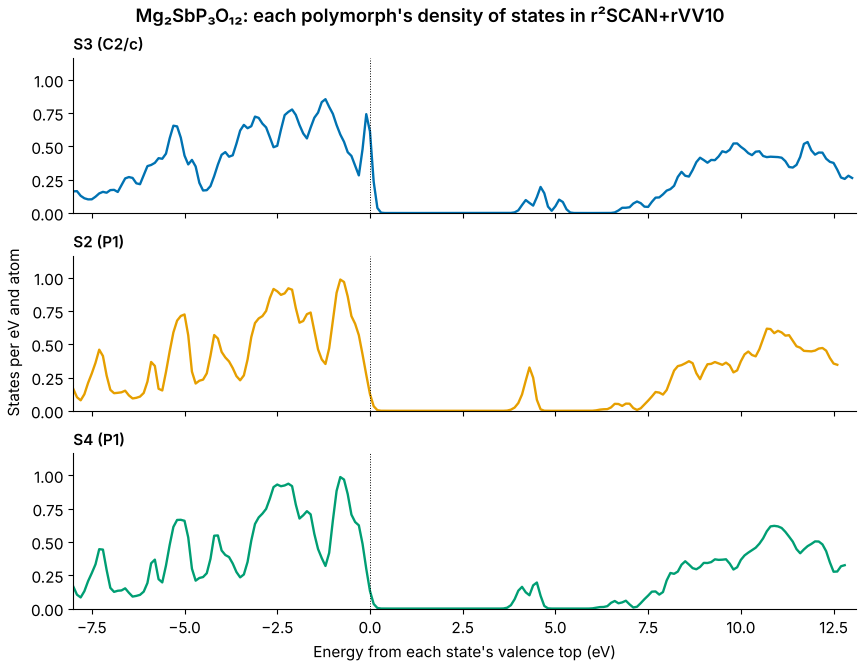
The density of states of S3, S2 and S4, the lowest 3 polymorphs in the potential at 300 K that have DFT. Each state's valence top is put at 0, and each is smeared by 0.1 eV.
